# The statistical mechanics of Rb2Sr2AsN

The nominal charges in Rb2Sr2AsN are Rb +1, Sr +2, As -3 and N -3. This works out the orderings within each of its polymorphs, which polymorph is lowest at each temperature, and whether it would split into other compounds. These energies come from a learned interatomic potential, not from DFT, and are for static structures at zero pressure. Heights are in meV per atom above the lowest state that the search found. A structure is given by its space group, its conventional cell in Å and degrees, and one atom of each site, with its Wyckoff position and fractional coordinates. Wave vectors and meshes refer to the primitive cell that was calculated, which isn't always the one printed. An atom's neighbours are those within 1.2 times the distance of its nearest, with each distance scaled by the two atoms' covalent radii, and any within the sum of those radii.

## Exchanges

The energy in eV to exchange two atoms and relax, from the cheapest to the dearest exchange tried:
In S1, in a cell of 36 atoms: N with As, 2.11 to 2.38; Rb with Sr, 1.40 to 1.93.
In S2, in a cell of 48 atoms: N with As, 2.47 to 2.81; Rb with Sr, 0.70 to 2.20.
In S3, in a cell of 48 atoms: N with As, 1.51 to 2.82; Rb with Sr, 0.52 to 2.12.
In S4, in a cell of 36 atoms: N with As, 1.39 to 2.52; Rb with Sr, 0.72 to 1.92.
In S5, in a cell of 36 atoms: N with As, 1.91 to 2.61; Rb with Sr, 1.58 to 2.45.
In S6, in a cell of 36 atoms: N with As, 1.87 to 2.54; Rb with Sr, 0.65 to 2.20.
In S8, in a cell of 48 atoms: N with As, 0.34 to 2.51; Rb with Sr, 0.49 to 2.39.
In S10, in a cell of 48 atoms: N with As, 0.43 to 2.77; Rb with Sr, 0.38 to 2.73.
In S11, in a cell of 48 atoms: N with As, 0.65 to 2.99; Rb with Sr, 0.38 to 2.56.
In S14, in a cell of 48 atoms: N with As, 1.69 to 2.47; Rb with Sr, 1.10 to 1.97.
In S15, in a cell of 48 atoms: N with As, 1.22 to 1.72; Rb with Sr, 0.53 to 2.06.

## Framework F1

Framework F1 was taken from state S3. In its cell of 48 atoms, Rb and Sr share sites, which gives 601080390 arrangements. With the shared sites taken as alike it has space group P-1, and 2 symmetry operations map the cell on itself. 1526 distinct ones were relaxed. A lattice cluster expansion proposed most of them, by importance sampling, but every energy is the potential's own. In 651 the atoms left the framework as they relaxed.

At 300 K, kT = 0.02585 eV. For F1, the 10 largest terms g exp(−ΔE/kT), with ΔE in eV for the cell of 48 atoms above its lowest ordering, and g the number of arrangements that an ordering stands for:
1 × exp(−0.0000/0.02585) = 1
2 × exp(−0.5231/0.02585) = 3.26e-09
2 × exp(−0.6123/0.02585) = 1.035e-10
2 × exp(−0.8233/0.02585) = 2.953e-14
2 × exp(−0.8322/0.02585) = 2.091e-14
2 × exp(−0.8813/0.02585) = 3.129e-15
2 × exp(−0.8867/0.02585) = 2.546e-15
2 × exp(−0.9061/0.02585) = 1.2e-15
2 × exp(−0.9088/0.02585) = 1.08e-15
2 × exp(−0.9174/0.02585) = 7.744e-16
The other 1516 orderings add 0.
Z = 1, so F = −kT ln Z = 0.0000 eV for the cell, or 0.00 meV/atom. The mean ΔE is 0.0000 eV, so S = ln Z + ⟨ΔE⟩/kT = 0.000 + 0.000 = 0.000 k for the cell, against ln 601080390 = 20.214 k for a random arrangement.

At 900 K, kT = 0.07756 eV. For F1, the 10 largest terms g exp(−ΔE/kT), with ΔE in eV for the cell of 48 atoms above its lowest ordering, and g the number of arrangements that an ordering stands for:
1 × exp(−0.0000/0.07756) = 1
2 × exp(−0.5231/0.07756) = 0.002354
2 × exp(−0.6123/0.07756) = 0.0007454
2 × exp(−0.8233/0.07756) = 4.907e-05
2 × exp(−0.8322/0.07756) = 4.373e-05
2 × exp(−0.8813/0.07756) = 2.322e-05
2 × exp(−0.8867/0.07756) = 2.168e-05
2 × exp(−0.9061/0.07756) = 1.687e-05
2 × exp(−0.9088/0.07756) = 1.629e-05
2 × exp(−0.9174/0.07756) = 1.458e-05
The other 1516 orderings add 1.559e-05.
Z = 1.003, so F = −kT ln Z = -0.0003 eV for the cell, or -0.01 meV/atom. The mean ΔE is 0.0019 eV, so S = ln Z + ⟨ΔE⟩/kT = 0.003 + 0.024 = 0.027 k for the cell, against ln 601080390 = 20.214 k for a random arrangement.

For F1 against temperature: the mean energy and the free energy of the arrangements (meV/atom above the lowest state, without vibrations), their entropy and heat capacity (k per atom), the lowest ordering's share, and the Warren–Cowley parameters of nearest shared sites (Rb-Sr), which are negative where unlike neighbours are commoner than by chance. Where the atoms' sizes differ much, that shell can miss the longer bonds, and since the parameters are normalised by the overall composition they can then pass their usual bounds. An ordering's symmetry copies count as arrangements here. A random arrangement's entropy is 0.421 k per atom.
100 K: E +7.1, F +7.1, S 0.000, C 0.000, lowest 100%, α 0.10
200 K: E +7.1, F +7.1, S 0.000, C 0.000, lowest 100%, α 0.10
300 K: E +7.1, F +7.1, S 0.000, C 0.000, lowest 100%, α 0.10
450 K: E +7.1, F +7.1, S 0.000, C 0.000, lowest 100%, α 0.10
600 K: E +7.1, F +7.1, S 0.000, C 0.000, lowest 100%, α 0.10
750 K: E +7.1, F +7.1, S 0.000, C 0.001, lowest 100%, α 0.10
900 K: E +7.2, F +7.1, S 0.001, C 0.004, lowest 100%, α 0.10
1050 K: E +7.2, F +7.1, S 0.001, C 0.008, lowest 99%, α 0.10
1200 K: E +7.4, F +7.1, S 0.003, C 0.016, lowest 98%, α 0.10
1500 K: E +8.1, F +6.9, S 0.009, C 0.041, lowest 93%, α 0.10; 1.8% has left the framework
1800 K: E +9.6, F +6.6, S 0.020, C 0.079, lowest 84%, α 0.10; 3.9% has left the framework

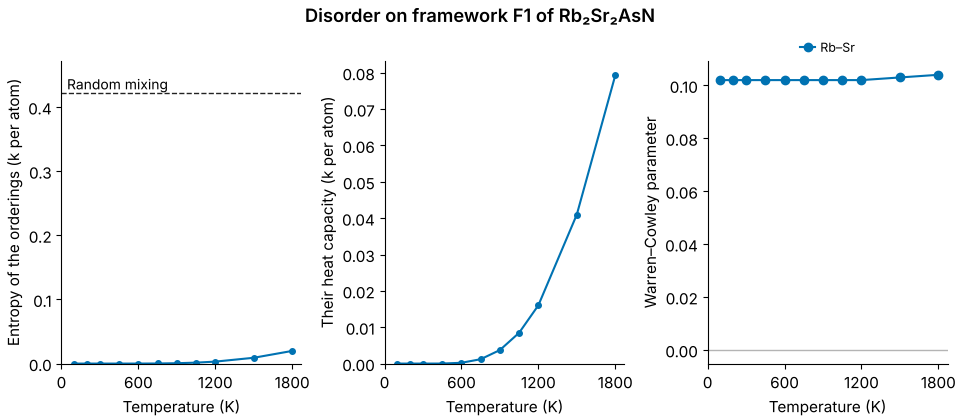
The orderings of framework F1 in equilibrium, without vibrations. Their entropy is 0.000 k per atom at 300 K and 0.001 at 900 K, against 0.421 for random mixing. A negative Warren–Cowley parameter means that unlike neighbours are commoner than by chance.

The lowest ordering of F1:
P-1; a 7.702, b 15.430, c 16.383, α 83.5, β 82.8, γ 89.0
Rb 2i 0.267 0.774 0.403
Rb 2i 0.194 0.231 0.730
Rb 2i 0.761 0.501 0.398
Rb 2i 0.721 0.453 0.733
Rb 2i 0.304 0.272 0.400
Rb 2i 0.145 0.748 0.728
Rb 2i 0.771 0.998 0.407
Rb 2i 0.692 0.963 0.744
Sr 2i 0.375 0.311 0.902
Sr 2i 0.072 0.911 0.108
Sr 2i 0.393 0.078 0.904
Sr 2i 0.086 0.689 0.080
Sr 2i 0.368 0.818 0.897
Sr 2i 0.080 0.408 0.100
Sr 2i 0.379 0.588 0.891
Sr 2i 0.108 0.174 0.081
As 2i 0.677 0.220 0.807
As 2i 0.160 0.457 0.814
As 2i 0.675 0.715 0.809
As 2i 0.169 0.962 0.801
N 2i 0.152 0.196 0.926
N 2i 0.312 0.019 0.065
N 2i 0.143 0.694 0.926
N 2i 0.575 0.924 0.934
Rb has 1 to 6 As/N at 3.13–4.36 Å; Sr has 3 to 7 As/N at 2.46–3.29 Å; N–N contacts of 1.24 Å.
Volume 39.98 Å³/atom. Energy +7.1 meV/atom.

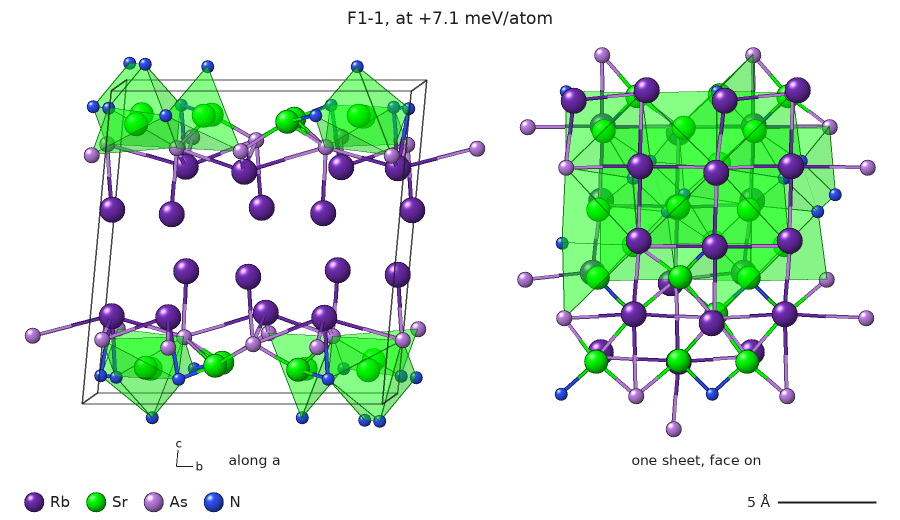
F1-1, at +7.1 meV/atom, seen along a (left) and as one sheet, face on (right), with its conventional cell outlined. Polyhedra are drawn round Sr where four to nine neighbours enclose it.

The special quasirandom structure of F1, relaxed:
P1; a 8.057, b 15.045, c 16.220, α 99.0, β 92.0, γ 95.7
Rb 0.218 0.601 0.806
Rb 0.181 0.691 0.535
Rb 0.299 0.421 0.540
Rb 0.114 0.851 0.904
Rb 0.881 0.021 0.073
Rb 0.577 0.942 0.656
Rb 0.626 0.850 0.911
Rb 0.126 0.284 0.768
Rb 0.296 0.683 0.094
Rb 0.291 0.400 0.999
Rb 0.925 0.730 0.266
Rb 0.705 0.409 0.717
Rb 0.136 0.917 0.426
Rb 0.636 0.847 0.176
Rb 0.398 0.146 0.586
Rb 0.162 0.921 0.201
Sr 0.030 0.254 0.160
Sr 0.635 0.644 0.436
Sr 0.841 0.333 0.410
Sr 0.726 0.752 0.706
Sr 0.654 0.419 0.208
Sr 0.338 0.209 0.329
Sr 0.374 0.127 0.105
Sr 0.083 0.900 0.684
Sr 0.915 0.091 0.309
Sr 0.215 0.533 0.290
Sr 0.802 0.565 0.996
Sr 0.777 0.258 0.937
Sr 0.352 0.104 0.820
Sr 0.932 0.112 0.610
Sr 0.901 0.052 0.821
Sr 0.661 0.894 0.398
As 0.679 0.229 0.238
As 0.355 0.781 0.733
As 0.083 0.216 0.475
As 0.837 0.808 0.531
As 0.683 0.191 0.749
As 0.387 0.725 0.322
As 0.120 0.184 0.969
As 0.915 0.753 0.052
N 0.157 0.137 0.213
N 0.863 0.888 0.782
N 0.373 0.940 0.053
N 0.663 0.084 0.932
N 0.130 0.073 0.711
N 0.867 0.929 0.306
N 0.577 0.123 0.980
N 0.512 0.970 0.071
Rb has 1 to 6 As/N at 2.81–4.03 Å (uncounted ones from 3.41); Sr has 1 to 6 As/N at 2.35–3.30 Å (uncounted ones from 3.07); N–N contacts of 1.18 Å.
Volume 40.21 Å³/atom. Energy +212.2 meV/atom.

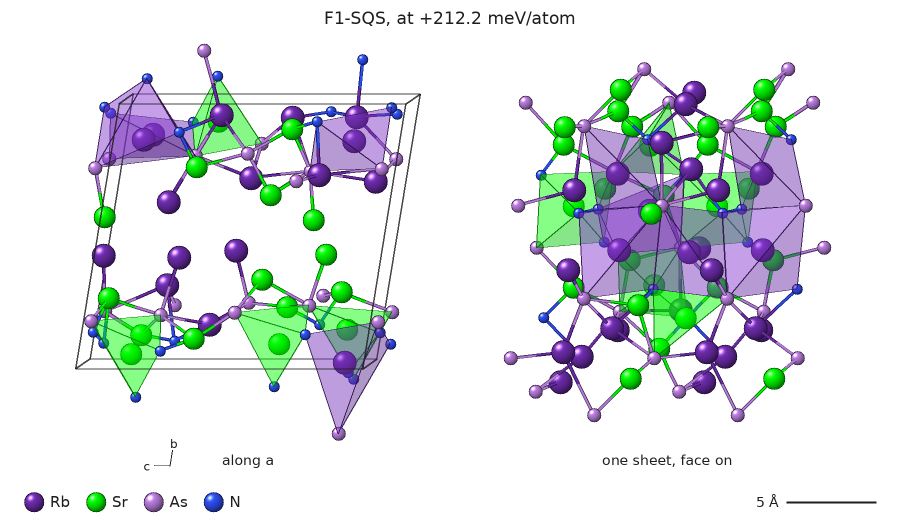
F1-SQS, at +212.2 meV/atom, seen along a (left) and as one sheet, face on (right), with its conventional cell outlined. Polyhedra are drawn round Rb and Sr where four to nine neighbours enclose it.

## Framework F2

Framework F2 was taken from state S11. In its cell of 48 atoms, Rb and Sr share sites, which gives 601080390 arrangements. With the shared sites taken as alike it has space group P1, and 1 symmetry operations map the cell on itself. 733 distinct ones were relaxed. A lattice cluster expansion proposed most of them, by importance sampling, but every energy is the potential's own. In 391 the atoms left the framework as they relaxed.

At 300 K, kT = 0.02585 eV. For F2, the 10 largest terms g exp(−ΔE/kT), with ΔE in eV for the cell of 48 atoms above its lowest ordering, and g the number of arrangements that an ordering stands for:
1 × exp(−0.0000/0.02585) = 1
1 × exp(−0.1339/0.02585) = 0.005627
1 × exp(−0.1877/0.02585) = 0.0007033
1 × exp(−0.2307/0.02585) = 0.0001332
1 × exp(−0.2365/0.02585) = 0.0001064
1 × exp(−0.2704/0.02585) = 2.864e-05
1 × exp(−0.2889/0.02585) = 1.404e-05
4.143 × exp(−0.3836/0.02585) = 1.489e-06
1 × exp(−0.3508/0.02585) = 1.28e-06
1 × exp(−0.3767/0.02585) = 4.704e-07
The other 723 orderings add 1.515e-06.
Z = 1.007, so F = −kT ln Z = -0.0002 eV for the cell, or 0.00 meV/atom. The mean ΔE is 0.0009 eV, so S = ln Z + ⟨ΔE⟩/kT = 0.007 + 0.037 = 0.043 k for the cell, against ln 601080390 = 20.214 k for a random arrangement.

At 900 K, kT = 0.07756 eV. For F2, the 10 largest terms g exp(−ΔE/kT), with ΔE in eV for the cell of 48 atoms above its lowest ordering, and g the number of arrangements that an ordering stands for:
1 × exp(−0.0000/0.07756) = 1
1 × exp(−0.1339/0.07756) = 0.1779
1 × exp(−0.1877/0.07756) = 0.08893
1 × exp(−0.2307/0.07756) = 0.05107
1 × exp(−0.2365/0.07756) = 0.04739
1 × exp(−0.2704/0.07756) = 0.03059
4.143 × exp(−0.3836/0.07756) = 0.02946
1 × exp(−0.2889/0.07756) = 0.02412
1 × exp(−0.3508/0.07756) = 0.01086
1 × exp(−0.3767/0.07756) = 0.007777
The other 723 orderings add 0.05769.
Z = 1.526, so F = −kT ln Z = -0.0328 eV for the cell, or -0.68 meV/atom. The mean ΔE is 0.0798 eV, so S = ln Z + ⟨ΔE⟩/kT = 0.422 + 1.028 = 1.451 k for the cell, against ln 601080390 = 20.214 k for a random arrangement.

For F2 against temperature: the mean energy and the free energy of the arrangements (meV/atom above the lowest state, without vibrations), their entropy and heat capacity (k per atom), the lowest ordering's share, and the Warren–Cowley parameters of nearest shared sites (Rb-Sr), which are negative where unlike neighbours are commoner than by chance. Where the atoms' sizes differ much, that shell can miss the longer bonds, and since the parameters are normalised by the overall composition they can then pass their usual bounds. An ordering's symmetry copies count as arrangements here. A random arrangement's entropy is 0.421 k per atom.
100 K: E +13.2, F +13.2, S 0.000, C 0.000, lowest 100%, α 0.19
200 K: E +13.2, F +13.2, S 0.000, C 0.001, lowest 100%, α 0.19
300 K: E +13.2, F +13.2, S 0.001, C 0.004, lowest 99%, α 0.19
450 K: E +13.4, F +13.2, S 0.005, C 0.017, lowest 96%, α 0.20
600 K: E +13.7, F +13.1, S 0.012, C 0.033, lowest 88%, α 0.20; 2.4% has left the framework
750 K: E +14.2, F +12.9, S 0.021, C 0.047, lowest 77%, α 0.20; 5.3% has left the framework
900 K: E +14.9, F +12.5, S 0.030, C 0.055, lowest 66%, α 0.20; 8.5% has left the framework; 2.0% rests on samples worth 1 independent ones
1050 K: E +15.6, F +12.1, S 0.039, C 0.056, lowest 55%, α 0.20; 11% has left the framework; 3.5% rests on samples worth 1 independent ones
1200 K: E +16.3, F +11.5, S 0.046, C 0.056, lowest 46%, α 0.21; 13% has left the framework; 5.3% rests on samples worth 1 independent ones
1500 K: E +17.8, F +10.2, S 0.059, C 0.057, lowest 32%, α 0.21; 15% has left the framework; 9.4% rests on samples worth 2 independent ones
1800 K: E +19.4, F +8.5, S 0.070, C 0.070, lowest 23%, α 0.21; 15% has left the framework; 15% rests on samples worth 3 independent ones

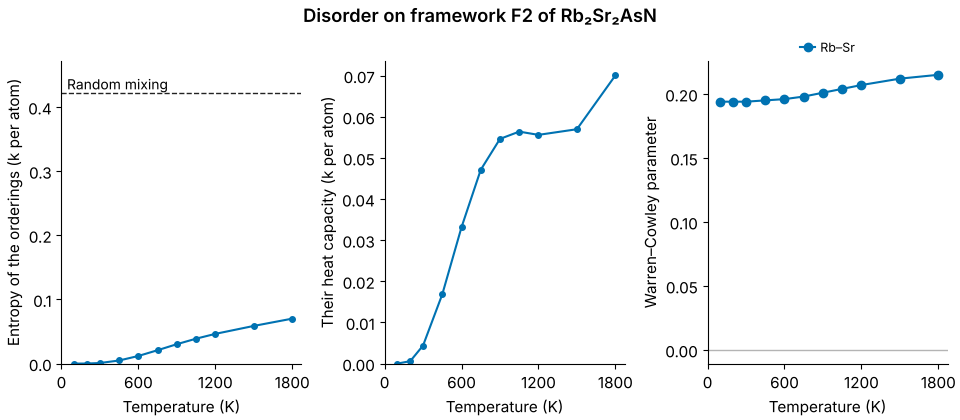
The orderings of framework F2 in equilibrium, without vibrations. Their entropy is 0.001 k per atom at 300 K and 0.030 at 900 K, against 0.421 for random mixing. A negative Warren–Cowley parameter means that unlike neighbours are commoner than by chance.

The lowest ordering of F2:
P1; a 7.500, b 15.068, c 16.789, α 83.4, β 83.2, γ 89.7
Rb 0.412 0.972 0.101
Rb 0.495 0.019 0.767
Rb 0.833 0.463 0.239
Rb 0.961 0.778 0.772
Rb 0.389 0.203 0.242
Rb 0.439 0.749 0.900
Rb 0.872 0.973 0.240
Rb 0.962 0.009 0.901
Rb 0.381 0.476 0.105
Rb 0.515 0.514 0.769
Rb 0.918 0.232 0.098
Rb 0.995 0.275 0.770
Rb 0.381 0.705 0.249
Rb 0.460 0.251 0.901
Rb 0.911 0.735 0.100
Rb 0.963 0.506 0.909
Sr 0.781 0.928 0.583
Sr 0.079 0.820 0.401
Sr 0.301 0.159 0.585
Sr 0.577 0.067 0.419
Sr 0.760 0.154 0.601
Sr 0.083 0.067 0.400
Sr 0.318 0.927 0.601
Sr 0.608 0.829 0.399
Sr 0.765 0.424 0.585
Sr 0.079 0.313 0.393
Sr 0.309 0.660 0.606
Sr 0.562 0.566 0.422
Sr 0.792 0.650 0.594
Sr 0.040 0.551 0.397
Sr 0.303 0.431 0.601
Sr 0.576 0.316 0.403
As 0.013 0.028 0.693
As 0.367 0.956 0.304
As 0.535 0.781 0.694
As 0.846 0.200 0.300
As 0.008 0.521 0.705
As 0.359 0.458 0.307
As 0.506 0.279 0.692
As 0.847 0.701 0.301
N 0.543 0.045 0.575
N 0.848 0.934 0.436
N 0.235 0.662 0.454
N 0.363 0.721 0.450
N 0.537 0.546 0.575
N 0.824 0.421 0.439
N 0.080 0.667 0.499
N 0.303 0.192 0.438
Rb has 1 to 6 As/N at 3.17–4.23 Å; Sr has 3 to 6 As/N at 2.42–3.33 Å; N–N contacts of 1.31–1.32 Å.
Volume 38.99 Å³/atom. Energy +13.2 meV/atom.

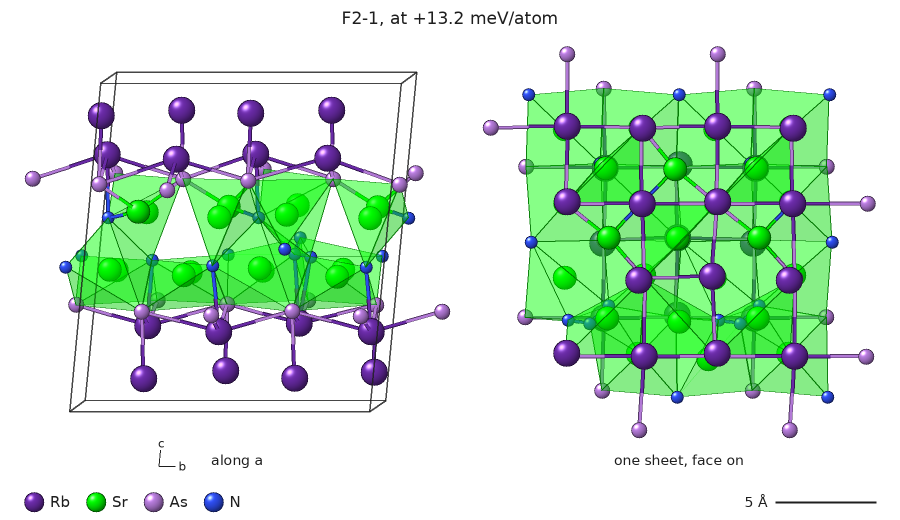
F2-1, at +13.2 meV/atom, seen along a (left) and as one sheet, face on (right), with its conventional cell outlined. Polyhedra are drawn round Sr where four to nine neighbours enclose it.

The special quasirandom structure of F2, relaxed:
P1; a 7.801, b 15.008, c 16.150, α 88.2, β 88.4, γ 77.8
Rb 0.059 0.750 0.585
Rb 0.570 0.742 0.796
Rb 0.773 0.074 0.215
Rb 0.190 0.447 0.105
Rb 0.886 0.688 0.183
Rb 0.721 0.377 0.840
Rb 0.721 0.456 0.111
Rb 0.367 0.645 0.192
Rb 0.046 0.913 0.757
Rb 0.649 0.844 0.377
Rb 0.284 0.894 0.193
Rb 0.060 0.999 0.443
Rb 0.923 0.566 0.701
Rb 0.226 0.456 0.333
Rb 0.880 0.603 0.441
Rb 0.421 0.560 0.678
Sr 0.618 0.933 0.990
Sr 0.596 0.268 0.032
Sr 0.217 0.192 0.157
Sr 0.174 0.775 0.988
Sr 0.080 0.096 0.939
Sr 0.422 0.567 0.944
Sr 0.208 0.374 0.888
Sr 0.899 0.631 0.946
Sr 0.537 0.935 0.607
Sr 0.374 0.207 0.395
Sr 0.148 0.182 0.653
Sr 0.571 0.135 0.797
Sr 0.239 0.396 0.544
Sr 0.702 0.359 0.368
Sr 0.377 0.647 0.445
Sr 0.660 0.244 0.571
As 0.995 0.274 0.016
As 0.565 0.751 0.037
As 0.494 0.281 0.222
As 0.143 0.698 0.813
As 0.012 0.255 0.484
As 0.583 0.742 0.571
As 0.374 0.306 0.717
As 0.097 0.784 0.345
N 0.438 0.400 0.966
N 0.140 0.632 0.045
N 0.698 0.535 0.287
N 0.575 0.541 0.341
N 0.487 0.315 0.463
N 0.190 0.562 0.527
N 0.856 0.496 0.279
N 0.732 0.549 0.864
Rb has 1 to 6 As/N at 2.65–4.06 Å (uncounted ones from 3.71); Sr has 1 to 4 As/N at 2.32–3.35 Å (uncounted ones from 2.90); N–N contacts of 1.25–1.27 Å.
Volume 38.48 Å³/atom. Energy +279.0 meV/atom.

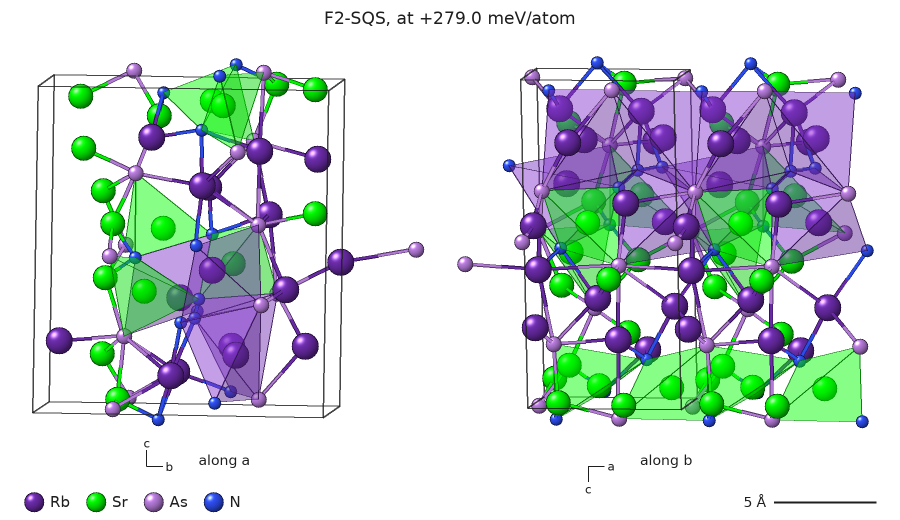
F2-SQS, at +279.0 meV/atom, seen along a (left) and along b (right), with its conventional cell outlined. Polyhedra are drawn round Rb and Sr where four to nine neighbours enclose it.

## Framework F3

Framework F3 was taken from state S15. In its cell of 48 atoms, Rb and Sr share sites, which gives 601080390 arrangements. With the shared sites taken as alike it has space group P-1, and 2 symmetry operations map the cell on itself. 679 distinct ones were relaxed. A lattice cluster expansion proposed most of them, by importance sampling, but every energy is the potential's own. In 277 the atoms left the framework as they relaxed.

At 300 K, kT = 0.02585 eV. For F3, the 10 largest terms g exp(−ΔE/kT), with ΔE in eV for the cell of 48 atoms above its lowest ordering, and g the number of arrangements that an ordering stands for:
1 × exp(−0.0000/0.02585) = 1
2 × exp(−0.5337/0.02585) = 2.167e-09
2 × exp(−0.7588/0.02585) = 3.574e-13
2 × exp(−0.8237/0.02585) = 2.904e-14
2 × exp(−0.8456/0.02585) = 1.245e-14
2 × exp(−0.8884/0.02585) = 2.381e-15
2 × exp(−0.9050/0.02585) = 1.25e-15
2 × exp(−0.9500/0.02585) = 2.195e-16
2 × exp(−0.9591/0.02585) = 1.545e-16
2 × exp(−0.9883/0.02585) = 4.998e-17
The other 669 orderings add 4.441e-16.
Z = 1, so F = −kT ln Z = 0.0000 eV for the cell, or 0.00 meV/atom. The mean ΔE is 0.0000 eV, so S = ln Z + ⟨ΔE⟩/kT = 0.000 + 0.000 = 0.000 k for the cell, against ln 601080390 = 20.214 k for a random arrangement.

At 900 K, kT = 0.07756 eV. For F3, the 10 largest terms g exp(−ΔE/kT), with ΔE in eV for the cell of 48 atoms above its lowest ordering, and g the number of arrangements that an ordering stands for:
1 × exp(−0.0000/0.07756) = 1
2 × exp(−0.5337/0.07756) = 0.002054
2 × exp(−0.7588/0.07756) = 0.0001127
2 × exp(−0.8237/0.07756) = 4.879e-05
2 × exp(−0.8456/0.07756) = 3.679e-05
2 × exp(−0.8884/0.07756) = 2.12e-05
2 × exp(−0.9050/0.07756) = 1.71e-05
2 × exp(−0.9500/0.07756) = 9.576e-06
2 × exp(−0.9591/0.07756) = 8.519e-06
2 × exp(−0.9883/0.07756) = 5.847e-06
The other 669 orderings add 3.689e-05.
Z = 1.002, so F = −kT ln Z = -0.0002 eV for the cell, or 0.00 meV/atom. The mean ΔE is 0.0013 eV, so S = ln Z + ⟨ΔE⟩/kT = 0.002 + 0.017 = 0.020 k for the cell, against ln 601080390 = 20.214 k for a random arrangement.

For F3 against temperature: the mean energy and the free energy of the arrangements (meV/atom above the lowest state, without vibrations), their entropy and heat capacity (k per atom), the lowest ordering's share, and the Warren–Cowley parameters of nearest shared sites (Rb-Sr), which are negative where unlike neighbours are commoner than by chance. Where the atoms' sizes differ much, that shell can miss the longer bonds, and since the parameters are normalised by the overall composition they can then pass their usual bounds. An ordering's symmetry copies count as arrangements here. A random arrangement's entropy is 0.421 k per atom.
100 K: E +13.8, F +13.8, S 0.000, C 0.000, lowest 100%, α 0.19
200 K: E +13.8, F +13.8, S 0.000, C 0.000, lowest 100%, α 0.19
300 K: E +13.8, F +13.8, S 0.000, C 0.000, lowest 100%, α 0.19
450 K: E +13.8, F +13.8, S 0.000, C 0.000, lowest 100%, α 0.19
600 K: E +13.8, F +13.8, S 0.000, C 0.000, lowest 100%, α 0.19
750 K: E +13.8, F +13.8, S 0.000, C 0.001, lowest 100%, α 0.19
900 K: E +13.8, F +13.8, S 0.000, C 0.003, lowest 100%, α 0.19
1050 K: E +13.9, F +13.8, S 0.001, C 0.007, lowest 99%, α 0.19
1200 K: E +14.0, F +13.8, S 0.002, C 0.014, lowest 98%, α 0.19
1500 K: E +14.8, F +13.6, S 0.009, C 0.046, lowest 94%, α 0.19
1800 K: E +16.7, F +13.3, S 0.022, C 0.106, lowest 85%, α 0.19; 1.4% has left the framework; 1.9% rests on samples worth 5 independent ones

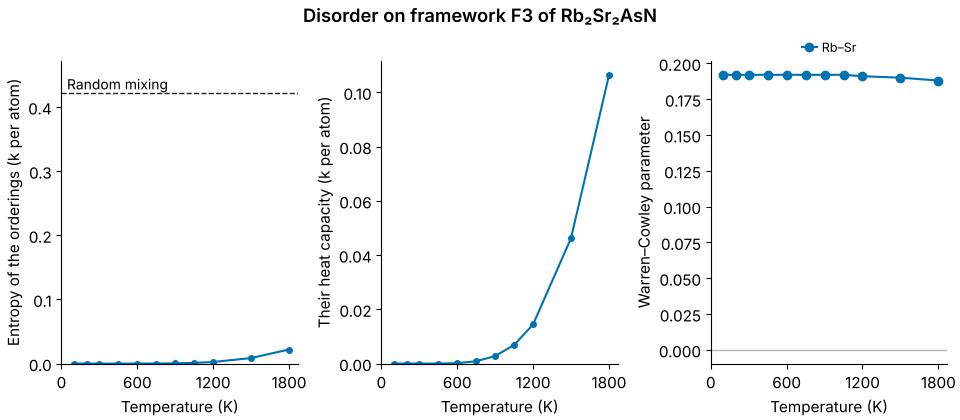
The orderings of framework F3 in equilibrium, without vibrations. Their entropy is 0.000 k per atom at 300 K and 0.000 at 900 K, against 0.421 for random mixing. A negative Warren–Cowley parameter means that unlike neighbours are commoner than by chance.

The lowest ordering of F3:
P-1; a 11.217, b 11.540, c 16.292, α 99.4, β 110.0, γ 91.6
Rb 2i 0.105 0.589 0.401
Rb 2i 0.745 0.125 0.721
Rb 2i 0.537 0.609 0.391
Rb 2i 0.742 0.739 0.728
Rb 2i 0.611 0.089 0.407
Rb 2i 0.246 0.626 0.724
Rb 2i 0.026 0.103 0.389
Rb 2i 0.237 0.236 0.735
Sr 2i 0.822 0.449 0.887
Sr 2i 0.661 0.470 0.066
Sr 2i 0.050 0.234 0.910
Sr 2i 0.927 0.279 0.090
Sr 2i 0.334 0.930 0.891
Sr 2i 0.166 0.999 0.073
Sr 2i 0.577 0.724 0.901
Sr 2i 0.393 0.785 0.093
As 2i 0.058 0.452 0.823
As 2i 0.523 0.448 0.838
As 2i 0.545 0.950 0.814
As 2i 0.047 0.965 0.840
N 2i 0.840 0.236 0.926
N 2i 0.830 0.782 0.925
N 2i 0.171 0.328 0.085
N 2i 0.372 0.740 0.933
Rb has 1 to 4 As/N at 2.97–3.95 Å; Sr has 3 to 5 As/N at 2.42–3.50 Å (uncounted ones from 3.24); N–N contacts of 1.26 Å.
Volume 40.56 Å³/atom. Energy +13.8 meV/atom.

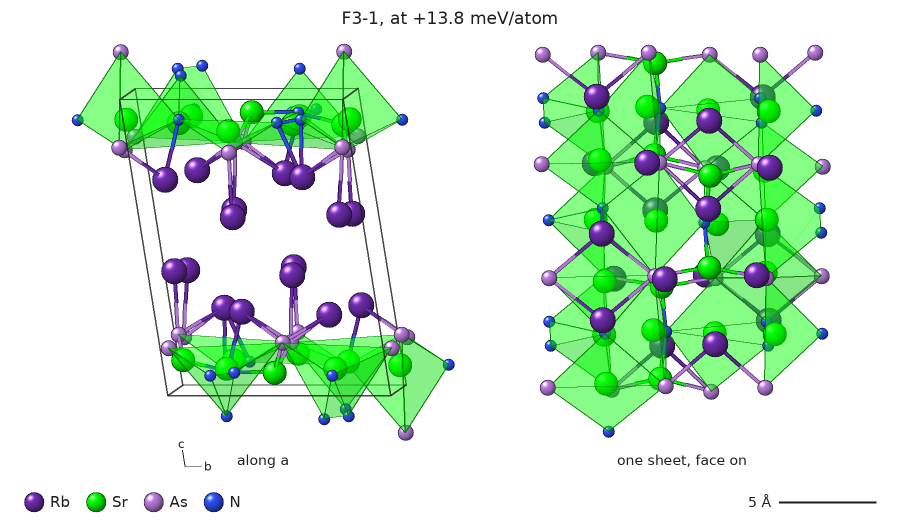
F3-1, at +13.8 meV/atom, seen along a (left) and as one sheet, face on (right), with its conventional cell outlined. Polyhedra are drawn round Sr where four to nine neighbours enclose it.

The special quasirandom structure of F3, relaxed:
P1; a 11.672, b 11.712, c 15.665, α 80.0, β 68.4, γ 89.8
Rb 0.301 0.587 0.565
Rb 0.013 0.255 0.734
Rb 0.044 0.428 0.144
Rb 0.403 0.494 0.944
Rb 0.635 0.455 0.038
Rb 0.824 0.214 0.142
Rb 0.186 0.293 0.910
Rb 0.801 0.096 0.570
Rb 0.373 0.091 0.608
Rb 0.518 0.754 0.710
Rb 0.490 0.398 0.724
Rb 0.233 0.922 0.415
Rb 0.551 0.953 0.126
Rb 0.857 0.016 0.968
Rb 0.436 0.043 0.883
Rb 0.356 0.726 0.070
Sr 0.008 0.081 0.269
Sr 0.870 0.631 0.584
Sr 0.021 0.750 0.262
Sr 0.116 0.403 0.393
Sr 0.993 0.907 0.758
Sr 0.728 0.469 0.406
Sr 0.964 0.572 0.831
Sr 0.811 0.708 0.084
Sr 0.133 0.766 0.901
Sr 0.497 0.626 0.227
Sr 0.473 0.306 0.318
Sr 0.661 0.851 0.392
Sr 0.107 0.011 0.055
Sr 0.705 0.767 0.902
Sr 0.307 0.211 0.105
Sr 0.658 0.268 0.866
As 0.711 0.460 0.227
As 0.248 0.578 0.791
As 0.323 0.430 0.209
As 0.720 0.551 0.785
As 0.238 0.930 0.201
As 0.750 0.033 0.795
As 0.840 0.910 0.200
As 0.169 0.032 0.830
N 0.085 0.189 0.119
N 0.923 0.750 0.898
N 0.090 0.781 0.078
N 0.889 0.360 0.919
N 0.608 0.728 0.074
N 0.443 0.262 0.940
N 0.833 0.269 0.943
N 0.075 0.678 0.092
Rb has 1 to 6 As/N at 2.77–3.95 Å (uncounted ones from 3.47); Sr has 1 to 5 As/N at 2.32–3.33 Å (uncounted ones from 3.14); N–N contacts of 1.18–1.19 Å.
Volume 40.77 Å³/atom. Energy +214.0 meV/atom.

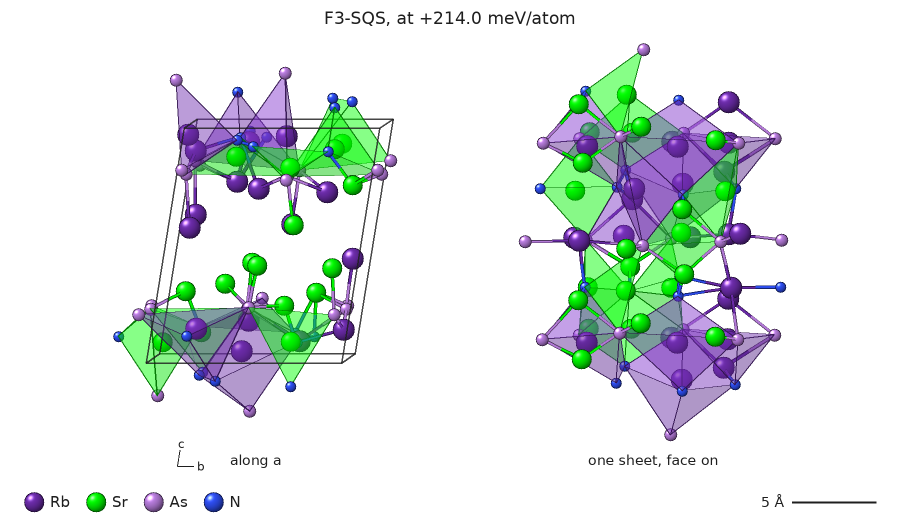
F3-SQS, at +214.0 meV/atom, seen along a (left) and as one sheet, face on (right), with its conventional cell outlined. Polyhedra are drawn round Rb and Sr where four to nine neighbours enclose it.

## Competing phases

79 phases of these elements were relaxed in the same potential. They are known or predicted structures, some with an element swapped. The lowest mixture of them with the composition Rb2Sr2AsN, by shares of the atoms, with formation energies in eV per atom:
0.1667 of SrN2 (I4/mmm), -0.4273
0.2778 of Sr3AsN (Pnma), -1.0441
0.3333 of RbSrAs (Pnma), -0.9306
0.2222 of Rb (Fm-3m), -0.0001
The mixture's formation energy is -0.6715 and that of the lowest state of Rb2Sr2AsN is -0.5844 eV per atom, so the crystal lies 87.0 meV/atom above the mixture at 0 K, without zero-point energy. At 0 K in this potential, Rb2Sr2AsN is unstable against decomposition into SrN2, Sr3AsN, RbSrAs and Rb. A competing phase that the list lacks would raise that height.

Other phases, with the space group that each started in, its formation energy in eV per atom and its height in meV per atom above that mixture's plane:
Rb (P-1) 0.001, +1
Rb (Im-3m) 0.001, +1
SrN2 (C2/c) -0.419, +8
RbSrAs (P4/nmm) -0.913, +18
RbN2 (Cmcm) -0.008, +22
Sr3AsN (Pm-3m) -1.012, +32
RbN3 (I4/mcm) 0.006, +40
N2 (P213) 0.000, +45
N2 (Pa-3) 0.000, +45
N2 (P42/mnm) 0.000, +45
N2 (R-3c) 0.002, +47
Rb3As (P63cm) -0.348, +52
Rb3As (P63/mmc) -0.346, +54
Sr3As2 (Pnma) -1.301, +54
Sr4As3 (Pbam) -1.307, +59
RbN3 (P4/mmm) 0.027, +60
RbN4 (P21/c) 0.028, +64
SrN2 (P42/mnm) -0.361, +67
Sr5As4 (Cmce) -1.304, +70
Sr3As2 (I-42d) -1.284, +71
RbN3 (C2/m) 0.041, +74
RbN3 (R-3m) 0.041, +74
Rb3As (Fm-3m) -0.321, +79
SrN (C2/m) -0.527, +92
Sr3As2 (Ia-3) -1.258, +97
RbN6 (P4/mmm) 0.073, +111
Sr4As3 (I-43d) -1.250, +116
Sr5As3 (P63/mcm) -1.224, +121
SrAs (P-62m) -1.253, +142
Sr5As3 (Pnma) -1.202, +142
Rb5As2 (Ibam) -0.313, +144
RbSrN9 (C2/c) 0.003, +148
Sr3N2 (Ia-3) -0.584, +149
Sr11As10 (I4/mmm) -1.236, +150
Sr8AsN4 (C2/m) -0.715, +155
Sr3N2 (R-3c) -0.573, +160
Sr3N2 (C2/m) -0.555, +178
SrN6 (Fddd) -0.011, +198
SrAs (P63/mmc) -1.188, +208
Sr2N (R-3m) -0.594, +216
Rb5As4 (C2/m) -0.484, +227
Sr2N (Fd-3m) -0.571, +239
RbAs (P21/c) -0.505, +295
RbAs (P212121) -0.505, +295
Sr2As (I4/mmm) -1.005, +322
Sr3As4 (P1) -1.102, +323
Sr3As4 (Fdd2) -1.102, +323
Sr2As3 (P21/c) -1.042, +395
Sr2As3 (P2/c) -1.039, +398
Sr2As3 (Pnna) -0.980, +456
Sr3N (P63/mcm) -0.416, +490
Rb2As3 (Fmmm) -0.458, +502
SrAs2 (P21/m) -0.871, +593
SrAs2 (P21/c) -0.860, +604
RbAs2 (C2/m) -0.419, +648
Rb3As7 (Pbca) -0.403, +717
Rb3As7 (P21/c) -0.401, +719
SrAs3 (P-1) -0.711, +787
SrAs3 (C2/m) -0.711, +787
SrAs3 (C2/m) -0.689, +809
Rb3As11 (Pbcn) -0.291, +966
RbSr5 (P4/mmm) 0.049, +1042
Sr3As14 (P21/c) -0.471, +1057
RbAs5 (Pmc21) -0.217, +1116
Sr (Fm-3m) 0.000, +1192
Sr (P63/mmc) 0.002, +1194
Sr (P63/mmc) 0.004, +1196
Sr (Im-3m) 0.014, +1206
RbAs15 (P-1) -0.070, +1430
As (R-3m) 0.000, +1600
As (Cmce) 0.004, +1604
As (Pm-3m) 0.123, +1722

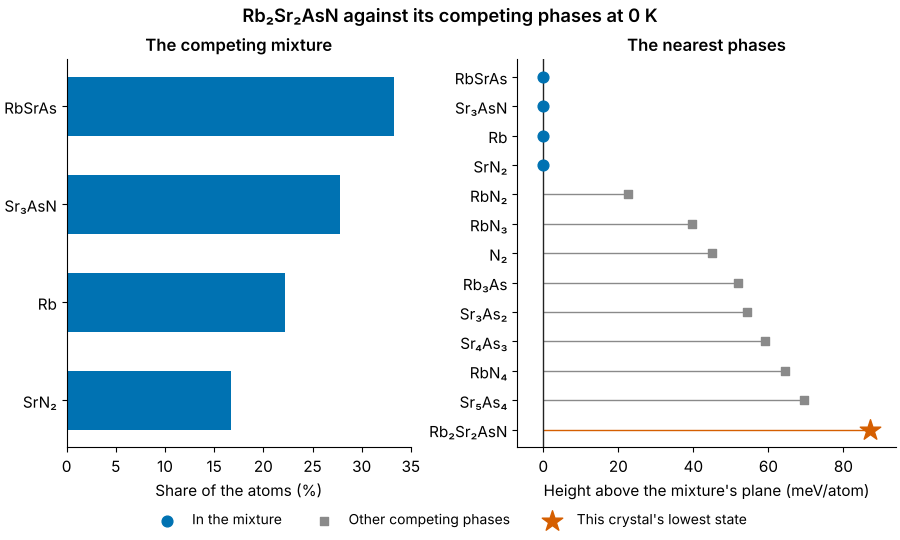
At 0 K the lowest state of Rb2Sr2AsN lies 87.0 meV/atom above the lowest mixture of the competing phases that were tried, which by shares of the atoms is 33% RbSrAs, 28% Sr3AsN, 22% Rb and 17% SrN2. On the right, the lowest form of each nearby phase is set against a plane through the mixture's energies.

## The polymorphs against temperature

A polymorph is one ordered structure, or one framework with all its orderings, and states of nearly the same structure count as one. Its free energy is its static energy, with the free energy of its own orderings if it has any, plus harmonic vibrations, which for a framework are interpolated between those of up to three orderings. The symmetry copies of a framework's lowest ordering don't count as entropy in it, though some may remain where its symmetry wasn't found. Polymorphs don't mix: at each temperature the crystal takes the one of lowest free energy. The harmonic estimate flatters floppy frameworks, above all when hot, and knows nothing of melting. Orderings are worked out for only a few frameworks at most, so any other polymorph has no entropy of mixing, and its free energy is an upper bound.

The polymorphs in order of free energy at 300 K, with the space group (at a tolerance of its own, so it can differ from the other tables') and the volume in Å³/atom of the lowest state, and the energy in meV per atom above the products: static, and then the free energy at 100, 300, 600 and 900 K:
S1, C2/m, 33.67: +87.0; +88.6, +110.1, +145.0, +185.8
F1, P-1, 39.98: +94.1; +95.2, +111.6, +139.1, +172.8 (orderings of one framework; soft modes, so its free energy is rough)
F3, P-1, 40.56: +100.8; +101.2, +116.9, +143.1, +175.3 (orderings of one framework; soft modes, so its free energy is rough)
S8, P1, 39.47: +98.8; +100.1, +117.3, +146.1, +181.0 (soft modes, so its free energy is rough)
S2, P21/m, 33.73: +94.0; +95.6, +117.3, +152.5, +193.6
S5, P1, 33.79: +96.9; +98.3, +119.6, +154.1, +194.5
F2, P1, 38.99: +100.2; +102.0, +119.8, +149.4, +184.8 (orderings of one framework)
S4, C2/m, 33.85: +96.8; +98.5, +120.3, +155.5, +196.6
S6, C2/m, 33.80: +97.2; +98.9, +120.6, +155.8, +196.8
S33, P1, 39.55: +104.9; +105.2, +121.0, +147.6, +180.3 (soft modes, so its free energy is rough)
S20, P1, 39.05: +102.2; +103.7, +121.5, +151.3, +187.2
S22, P1, 38.49: +103.2; +104.5, +122.0, +151.3, +186.7 (soft modes, so its free energy is rough)
S51, P1, 39.71: +106.3; +106.8, +122.4, +148.6, +180.9 (soft modes, so its free energy is rough)
S14, C2/m, 33.79: +100.8; +102.3, +123.7, +158.3, +198.9
S17, Cm, 33.76: +101.3; +102.6, +123.7, +157.9, +198.0
S61, P1, 39.20: +107.2; +107.7, +124.3, +152.0, +185.8 (soft modes, so its free energy is rough)
S76, P1, 39.05: +108.7; +108.9, +124.8, +151.4, +184.1 (soft modes, so its free energy is rough)
S71, P1, 38.93: +108.3; +109.0, +125.6, +153.5, +187.4 (soft modes, so its free energy is rough)
S98, P1, 40.16: +111.1; +111.6, +127.6, +154.3, +187.2 (soft modes, so its free energy is rough)
S27, P-1, 31.45: +103.7; +105.5, +128.1, +164.5, +206.7
S175, P1, 36.94: +119.0; +119.9, +138.1, +168.1, +204.1
The gases considered don't include Rb vapour, so the hot values may put the products too high, and the crystal too stable.

Would Rb2Sr2AsN split into other compounds? At each temperature in K, its lowest polymorph, that polymorph's free energy in meV per atom above the products', so that it splits where this is positive, and the reaction:
0 (static): S1, +87.0; 3 Rb2Sr2AsN → SrN2 + Sr3AsN + 2 RbSrAs + 4 Rb
100: S1, +88.6; 4 Rb2Sr2AsN → 2 Sr3AsN + 2 RbSrAs + 6 Rb + N2 (gas)
200: S1, +99.3; 4 Rb2Sr2AsN → 2 Sr3AsN + 2 RbSrAs + 6 Rb + N2 (gas)
300: S1, +110.1; 4 Rb2Sr2AsN → 2 Sr3AsN + 2 RbSrAs + 6 Rb + N2 (gas)
450: F1, +123.8; 4 Rb2Sr2AsN → 2 Sr3AsN + 2 RbSrAs + 6 Rb + N2 (gas)
600: F1, +139.1; 3 Rb2Sr2AsN → Sr3As2 + Sr3AsN + 6 Rb + N2 (gas)
750: F1, +156.1; 3 Rb2Sr2AsN → Sr3As2 + Sr3AsN + 6 Rb + N2 (gas)
900: F1, +172.8; 3 Rb2Sr2AsN → Sr3As2 + Sr3AsN + 6 Rb + N2 (gas)
The gases considered don't include Rb vapour, so the hot rows may put the products too high, and the crystal too stable.

In this potential, at 100, 200, 300 and 450 K Rb2Sr2AsN is unstable, and would split into Rb, RbSrAs, Sr3AsN and N2 gas; at 600, 750 and 900 K it is unstable, and would split into Rb, Sr3As2, Sr3AsN and N2 gas. The products are the lowest mixture of the competing phases at each temperature, as ordered harmonic solids or ideal gases at 1 bar. There are no liquids, so a temperature at which a gas appears is rough. They form no solid solutions, which flatters a hot crystal. Nothing here says how fast it would split. Among the products at 0 K, Sr3AsN and RbSrAs came from a known structure with an element swapped.

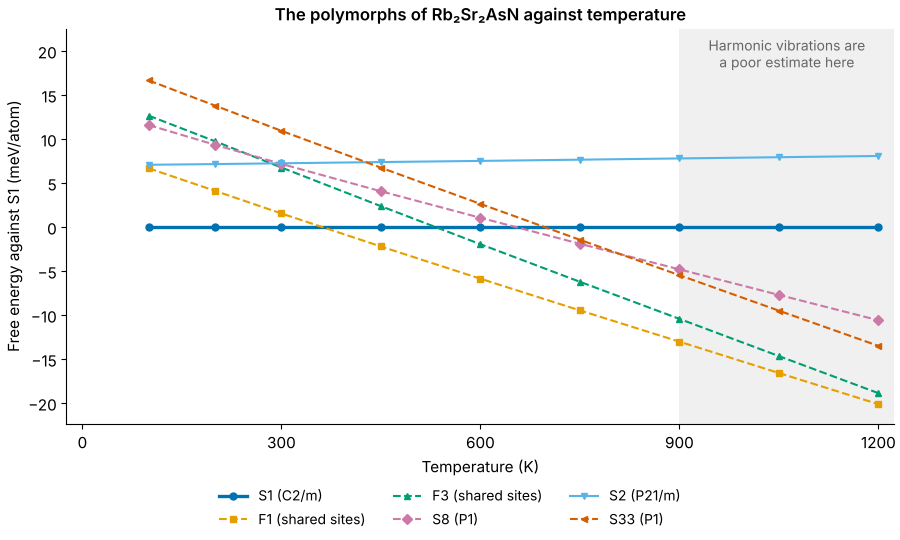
The free energies of the 6 polymorphs that come nearest to the lowest at some temperature up to 900 K, each with harmonic vibrations and any orderings of its own. The lowest is S1 from 100 to 300 K and F1 from 450 to 900 K. The next is F1 at 300 K, 1.5 meV/atom higher, and F3 at 900 K, 2.6 meV/atom higher. Dashed lines are rough: F1, F3, S8 and S33 owe much to soft modes, where the harmonic estimate is poor.

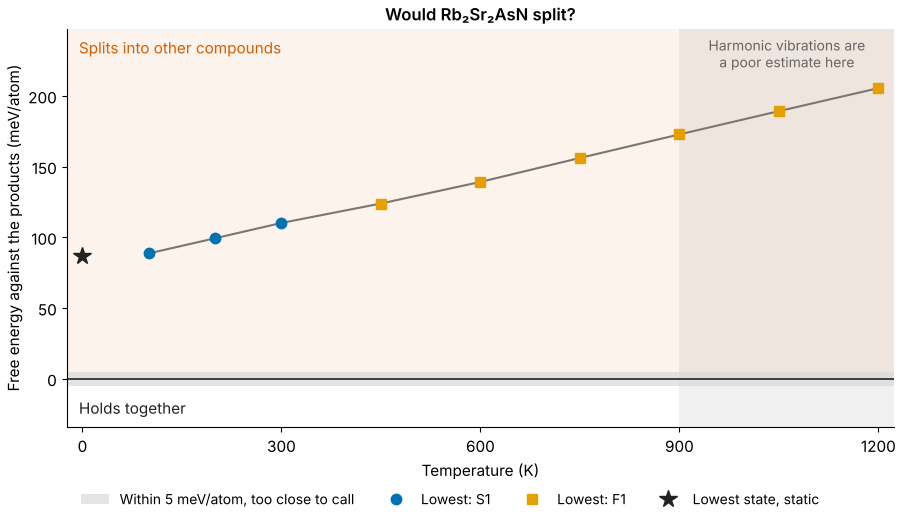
The free energy of the lowest polymorph against the lowest products at each temperature, in the learned potential with harmonic vibrations on both sides. It lies at +110.1 meV/atom at 300 K and +172.8 at 900 K. F1 owes much to soft modes, where the harmonic estimate is poor. The products are Rb, RbSrAs, Sr3AsN and N2 gas at 300 K, and Rb, Sr3As2, Sr3AsN and N2 gas at 900 K. They form no solid solutions, and nothing is allowed to melt.
